# Photoelasticity: Mg2SbP3O12, polymorph F1

The nominal charges in Mg2SbP3O12 are Mg +2, Sb +5, P +5 and O -2.

The state of this polymorph that was run is F2-1.

The modes are from r²SCAN+rVV10, and the response to a field from r²SCAN, in our DFT code.

A strain changes the refractive indices. The photoelastic tensor p is the slope of the inverse of ε∞ against the strain.

The relaxed cell was strained in each of the six ways, in both senses, with the atoms held at their fractional places. The stress in GPa, positive in tension, and the forces in eV/Å are from r²SCAN+rVV10 on a mesh of 4×5×4 k-points. ε∞ is from r²SCAN on a mesh of 3×3×3. Shears are engineering strains, and tensors are listed as xx, yy, zz, yz, xz and xy. Our DFT code returned:

```
strain xx +1%
stress 3.7926 1.4356 1.0245 -0.1979 -0.0161 0.0347
ε∞ 2.933251 2.865752 2.940345 0.035430 0.018392 -0.045508
O1 -0.16512 -0.04371 -0.15871
O2 -0.16483 0.08057 0.14541
O3 -0.09285 0.03527 0.08208
O4 0.09225 -0.16238 0.04353
O5 -0.04683 0.14087 -0.06193
O6 0.07544 -0.03341 -0.05250
O7 0.09285 -0.03527 -0.08208
O8 0.06994 0.01180 0.05741
O9 -0.09772 -0.03317 -0.08694
O10 -0.07544 0.03341 0.05250
O11 0.08254 0.16839 -0.06948
O12 0.06130 -0.14805 0.07919
O13 -0.06130 0.14805 -0.07919
O14 -0.08254 -0.16839 0.06948
O15 -0.12952 0.09261 -0.02506
O16 0.09772 0.03317 0.08694
O17 -0.06994 -0.01180 -0.05741
O18 0.13603 -0.08817 0.04778
O19 -0.13603 0.08817 -0.04778
O20 0.04683 -0.14087 0.06193
O21 -0.09225 0.16238 -0.04353
O22 0.12952 -0.09261 0.02506
O23 0.16483 -0.08057 -0.14541
O24 0.16512 0.04371 0.15871
Mg1 0.00000 0.00000 0.00000
Mg2 0.00000 0.00000 0.00000
Mg3 0.00148 -0.00169 0.00778
Mg4 -0.00148 0.00169 -0.00778
P1 -0.19544 0.03168 0.07667
P2 0.19499 0.03797 0.07807
P3 -0.18733 -0.04479 0.02170
P4 0.18733 0.04479 -0.02170
P5 -0.19499 -0.03797 -0.07807
P6 0.19544 -0.03168 -0.07667
Sb1 0.00868 0.00956 0.03069
Sb2 -0.00868 -0.00956 -0.03069

strain xx -1%
stress -4.0234 -1.5082 -1.0825 0.2053 0.0198 -0.0492
ε∞ 2.883950 2.853942 2.920705 0.031601 0.016078 -0.039771
O1 0.16834 0.04682 0.16777
O2 0.16812 -0.08383 -0.15438
O3 0.09436 -0.03492 -0.08568
O4 -0.08362 0.16507 -0.04453
O5 0.03748 -0.14184 0.06229
O6 -0.07567 0.03210 0.05268
O7 -0.09436 0.03492 0.08568
O8 -0.07030 -0.01407 -0.05695
O9 0.09957 0.03568 0.08939
O10 0.07567 -0.03210 -0.05268
O11 -0.07172 -0.17156 0.07059
O12 -0.05129 0.15078 -0.08041
O13 0.05129 -0.15078 0.08041
O14 0.07172 0.17156 -0.07059
O15 0.16728 -0.08978 0.02336
O16 -0.09957 -0.03568 -0.08939
O17 0.07030 0.01407 0.05695
O18 -0.17475 0.08474 -0.04732
O19 0.17475 -0.08474 0.04732
O20 -0.03748 0.14184 -0.06229
O21 0.08362 -0.16507 0.04453
O22 -0.16728 0.08978 -0.02336
O23 -0.16812 0.08383 0.15438
O24 -0.16834 -0.04682 -0.16777
Mg1 0.00000 0.00000 0.00000
Mg2 0.00000 0.00000 0.00000
Mg3 -0.00055 0.00692 -0.01089
Mg4 0.00055 -0.00692 0.01089
P1 0.19619 -0.03288 -0.08346
P2 -0.19534 -0.04017 -0.08540
P3 0.18677 0.04927 -0.02456
P4 -0.18677 -0.04927 0.02456
P5 0.19534 0.04017 0.08540
P6 -0.19619 0.03288 0.08346
Sb1 -0.01043 -0.01076 -0.03172
Sb2 0.01043 0.01076 0.03172

strain yy +1%
stress 1.4374 3.7877 0.9539 -0.4343 -0.0061 -0.2994
ε∞ 2.919108 2.880934 2.940930 0.033687 0.017428 -0.044285
O1 -0.05941 -0.02019 0.00281
O2 -0.08010 0.01452 0.03347
O3 -0.05613 -0.11127 -0.01127
O4 0.23392 -0.43428 0.12624
O5 -0.19886 0.44907 -0.17110
O6 0.06344 0.11575 -0.01223
O7 0.05613 0.11127 0.01127
O8 0.05359 0.06424 -0.00535
O9 -0.04965 -0.08205 0.01948
O10 -0.06344 -0.11575 0.01223
O11 0.19561 0.42004 -0.14063
O12 0.19607 -0.37534 0.15833
O13 -0.19607 0.37534 -0.15833
O14 -0.19561 -0.42004 0.14063
O15 0.09180 0.24056 -0.08249
O16 0.04965 0.08205 -0.01948
O17 -0.05359 -0.06424 0.00535
O18 -0.10871 -0.25177 0.08963
O19 0.10871 0.25177 -0.08963
O20 0.19886 -0.44907 0.17110
O21 -0.23392 0.43428 -0.12624
O22 -0.09180 -0.24056 0.08249
O23 0.08010 -0.01452 -0.03347
O24 0.05941 0.02019 -0.00281
Mg1 0.00000 0.00000 0.00000
Mg2 0.00000 0.00000 0.00000
Mg3 0.00531 0.03295 0.02174
Mg4 -0.00531 -0.03295 -0.02174
P1 -0.19068 0.08226 -0.12922
P2 0.25002 -0.16419 0.05740
P3 -0.29121 -0.02469 -0.07087
P4 0.29121 0.02469 0.07087
P5 -0.25002 0.16419 -0.05740
P6 0.19068 -0.08226 0.12922
Sb1 -0.01390 -0.00805 -0.00984
Sb2 0.01390 0.00805 0.00984

strain yy -1%
stress -1.5067 -4.0340 -1.0095 0.4633 0.0062 0.3108
ε∞ 2.897316 2.839028 2.920002 0.033174 0.016966 -0.040895
O1 0.05875 0.01462 -0.00531
O2 0.07970 -0.00666 -0.03256
O3 0.05401 0.13500 0.02024
O4 -0.25453 0.45798 -0.13768
O5 0.22065 -0.47508 0.18468
O6 -0.06076 -0.14002 0.00192
O7 -0.05401 -0.13500 -0.02024
O8 -0.05275 -0.06201 0.01117
O9 0.04910 0.08013 -0.02374
O10 0.06076 0.14002 -0.00192
O11 -0.21392 -0.44315 0.15266
O12 -0.21427 0.39330 -0.16899
O13 0.21427 -0.39330 0.16899
O14 0.21392 0.44315 -0.15266
O15 -0.09831 -0.25469 0.08959
O16 -0.04910 -0.08013 0.02374
O17 0.05275 0.06201 -0.01117
O18 0.11462 0.26472 -0.09689
O19 -0.11462 -0.26472 0.09689
O20 -0.22065 0.47508 -0.18468
O21 0.25453 -0.45798 0.13768
O22 0.09831 0.25469 -0.08959
O23 -0.07970 0.00666 0.03256
O24 -0.05875 -0.01462 0.00531
Mg1 0.00000 0.00000 0.00000
Mg2 0.00000 0.00000 0.00000
Mg3 -0.00695 -0.03151 -0.02627
Mg4 0.00695 0.03151 0.02627
P1 0.21299 -0.08350 0.13173
P2 -0.27617 0.17360 -0.06408
P3 0.32324 0.02465 0.07175
P4 -0.32324 -0.02465 -0.07175
P5 0.27617 -0.17360 0.06408
P6 -0.21299 0.08350 -0.13173
Sb1 0.01389 0.00821 0.01075
Sb2 -0.01389 -0.00821 -0.01075

strain zz +1%
stress 1.0291 0.9579 3.6617 0.3775 0.1702 -0.1184
ε∞ 2.912946 2.862026 2.955864 0.039239 0.017800 -0.042991
O1 -0.20648 -0.09784 -0.28305
O2 -0.18543 0.09993 0.24370
O3 -0.09420 0.01988 0.11668
O4 0.02221 -0.03001 0.03722
O5 -0.04394 0.06056 -0.03202
O6 0.09485 -0.04408 -0.16520
O7 0.09420 -0.01988 -0.11668
O8 0.10042 0.08167 0.08679
O9 -0.10308 -0.08079 -0.02352
O10 -0.09485 0.04408 0.16520
O11 0.03061 0.05469 -0.05192
O12 0.07463 -0.07148 0.05264
O13 -0.07463 0.07148 -0.05264
O14 -0.03061 -0.05469 0.05192
O15 0.04130 0.02797 -0.02461
O16 0.10308 0.08079 0.02352
O17 -0.10042 -0.08167 -0.08679
O18 -0.02811 -0.01924 0.02367
O19 0.02811 0.01924 -0.02367
O20 0.04394 -0.06056 0.03202
O21 -0.02221 0.03001 -0.03722
O22 -0.04130 -0.02797 0.02461
O23 0.18543 -0.09993 -0.24370
O24 0.20648 0.09784 0.28305
Mg1 0.00000 0.00000 0.00000
Mg2 0.00000 0.00000 0.00000
Mg3 0.01545 0.00843 -0.04424
Mg4 -0.01545 -0.00843 0.04424
P1 0.23391 0.05921 0.08820
P2 -0.28979 0.03430 0.01377
P3 0.16598 -0.01586 0.08740
P4 -0.16598 0.01586 -0.08740
P5 0.28979 -0.03430 -0.01377
P6 -0.23391 -0.05921 -0.08820
Sb1 0.00596 0.00881 -0.02412
Sb2 -0.00596 -0.00881 0.02412

strain zz -1%
stress -1.0781 -1.0054 -3.8855 -0.3939 -0.1850 0.1183
ε∞ 2.903443 2.857753 2.905726 0.027853 0.016648 -0.042142
O1 0.21932 0.10816 0.29353
O2 0.19586 -0.10899 -0.25221
O3 0.10079 -0.02340 -0.12147
O4 -0.02500 0.02842 -0.03606
O5 0.04892 -0.05852 0.02782
O6 -0.10160 0.04809 0.17211
O7 -0.10079 0.02340 0.12147
O8 -0.10787 -0.09597 -0.08311
O9 0.10947 0.09395 0.01376
O10 0.10160 -0.04809 -0.17211
O11 -0.03268 -0.05367 0.04872
O12 -0.07992 0.07102 -0.04821
O13 0.07992 -0.07102 0.04821
O14 0.03268 0.05367 -0.04872
O15 -0.03758 -0.02424 0.02098
O16 -0.10947 -0.09395 -0.01376
O17 0.10787 0.09597 0.08311
O18 0.02362 0.01479 -0.01938
O19 -0.02362 -0.01479 0.01938
O20 -0.04892 0.05852 -0.02782
O21 0.02500 -0.02842 0.03606
O22 0.03758 0.02424 -0.02098
O23 -0.19586 0.10899 0.25221
O24 -0.21932 -0.10816 -0.29353
Mg1 0.00000 0.00000 0.00000
Mg2 0.00000 0.00000 0.00000
Mg3 -0.01740 -0.00663 0.04733
Mg4 0.01740 0.00663 -0.04733
P1 -0.25648 -0.06156 -0.09395
P2 0.31504 -0.03450 -0.01323
P3 -0.18330 0.01899 -0.09208
P4 0.18330 -0.01899 0.09208
P5 -0.31504 0.03450 0.01323
P6 0.25648 0.06156 0.09395
Sb1 -0.00729 -0.01029 0.02789
Sb2 0.00729 0.01029 -0.02789

strain yz +2%
stress -0.4335 -0.9676 0.7146 2.8197 -0.2681 0.0058
ε∞ 2.902634 2.852769 2.934223 0.049881 0.016109 -0.041860
O1 -0.10595 -0.08239 -0.21520
O2 -0.14772 0.14035 0.25767
O3 -0.05203 0.02874 0.04984
O4 -0.12378 0.28630 -0.14137
O5 0.16365 -0.38650 0.17899
O6 0.04929 -0.04060 -0.06212
O7 0.05203 -0.02874 -0.04984
O8 0.02507 -0.02491 0.21005
O9 -0.04698 0.00473 -0.22848
O10 -0.04929 0.04060 0.06212
O11 -0.17422 -0.33282 0.19356
O12 -0.23369 0.37680 -0.21371
O13 0.23369 -0.37680 0.21371
O14 0.17422 0.33282 -0.19356
O15 -0.08636 -0.21854 0.11741
O16 0.04698 -0.00473 0.22848
O17 -0.02507 0.02491 -0.21005
O18 0.05647 0.20245 -0.11164
O19 -0.05647 -0.20245 0.11164
O20 -0.16365 0.38650 -0.17899
O21 0.12378 -0.28630 0.14137
O22 0.08636 0.21854 -0.11741
O23 0.14772 -0.14035 -0.25767
O24 0.10595 0.08239 0.21520
Mg1 0.00000 0.00000 0.00000
Mg2 0.00000 0.00000 0.00000
Mg3 -0.00330 0.02583 0.08286
Mg4 0.00330 -0.02583 -0.08286
P1 0.56747 -0.18340 0.09512
P2 -0.42600 0.15928 0.14529
P3 0.47361 -0.10815 -0.11411
P4 -0.47361 0.10815 0.11411
P5 0.42600 -0.15928 -0.14529
P6 -0.56747 0.18340 -0.09512
Sb1 -0.02161 0.02023 0.04814
Sb2 0.02161 -0.02023 -0.04814

strain yz -2%
stress 0.3728 0.8275 -0.8276 -2.8169 0.2741 0.0022
ε∞ 2.914044 2.867671 2.927120 0.017207 0.018338 -0.043418
O1 0.11130 0.08263 0.21818
O2 0.15664 -0.13978 -0.26301
O3 0.05643 -0.02098 -0.04922
O4 0.11513 -0.27907 0.13825
O5 -0.14937 0.37197 -0.17448
O6 -0.05537 0.03285 0.06677
O7 -0.05643 0.02098 0.04922
O8 -0.02576 0.01626 -0.19675
O9 0.05045 0.00500 0.21538
O10 0.05537 -0.03285 -0.06677
O11 0.16133 0.31936 -0.18898
O12 0.21578 -0.36194 0.20715
O13 -0.21578 0.36194 -0.20715
O14 -0.16133 -0.31936 0.18898
O15 0.08434 0.21414 -0.11355
O16 -0.05045 -0.00500 -0.21538
O17 0.02576 -0.01626 0.19675
O18 -0.05218 -0.19698 0.10695
O19 0.05218 0.19698 -0.10695
O20 0.14937 -0.37197 0.17448
O21 -0.11513 0.27907 -0.13825
O22 -0.08434 -0.21414 0.11355
O23 -0.15664 0.13978 0.26301
O24 -0.11130 -0.08263 -0.21818
Mg1 0.00000 0.00000 0.00000
Mg2 0.00000 0.00000 0.00000
Mg3 0.00088 -0.02612 -0.08180
Mg4 -0.00088 0.02612 0.08180
P1 -0.56549 0.18012 -0.09049
P2 0.42605 -0.15947 -0.15058
P3 -0.46452 0.10939 0.11421
P4 0.46452 -0.10939 -0.11421
P5 -0.42605 0.15947 0.15058
P6 0.56549 -0.18012 0.09049
Sb1 0.02069 -0.02268 -0.04561
Sb2 -0.02069 0.02268 0.04561

strain xz +2%
stress -0.0855 -0.0484 0.2822 -0.2748 3.1270 -0.3939
ε∞ 2.911452 2.861475 2.936285 0.030802 0.041204 -0.041561
O1 -0.38099 -0.11454 -0.44649
O2 0.40957 -0.17259 -0.45894
O3 0.23523 -0.04369 -0.25237
O4 0.14103 -0.15990 0.11709
O5 -0.16797 0.17940 -0.14407
O6 -0.20527 0.06906 0.24918
O7 -0.23523 0.04369 0.25237
O8 0.15773 0.04950 0.21398
O9 -0.18600 -0.06399 -0.20919
O10 0.20527 -0.06906 -0.24918
O11 -0.18563 -0.20038 0.14041
O12 0.21574 -0.20949 0.18422
O13 -0.21574 0.20949 -0.18422
O14 0.18563 0.20038 -0.14041
O15 -0.10121 -0.11622 0.07845
O16 0.18600 0.06399 0.20919
O17 -0.15773 -0.04950 -0.21398
O18 0.12056 0.10077 -0.07562
O19 -0.12056 -0.10077 0.07562
O20 0.16797 -0.17940 0.14407
O21 -0.14103 0.15990 -0.11709
O22 0.10121 0.11622 -0.07845
O23 -0.40957 0.17259 0.45894
O24 0.38099 0.11454 0.44649
Mg1 0.00000 0.00000 0.00000
Mg2 0.00000 0.00000 0.00000
Mg3 0.01253 -0.00365 0.03824
Mg4 -0.01253 0.00365 -0.03824
P1 0.10878 0.59076 0.43751
P2 0.19319 -0.51665 -0.52412
P3 0.01936 0.52128 0.28248
P4 -0.01936 -0.52128 -0.28248
P5 -0.19319 0.51665 0.52412
P6 -0.10878 -0.59076 -0.43751
Sb1 0.04581 0.00610 -0.00642
Sb2 -0.04581 -0.00610 0.00642

strain xz -2%
stress -0.0141 -0.0236 -0.4278 0.2672 -3.1291 0.3894
ε∞ 2.906263 2.858921 2.926144 0.036286 -0.006546 -0.043692
O1 0.41582 0.13139 0.48946
O2 -0.37707 0.15462 0.41901
O3 -0.21434 0.03497 0.22613
O4 -0.14745 0.16624 -0.12259
O5 0.17846 -0.18680 0.15014
O6 0.18740 -0.05974 -0.22576
O7 0.21434 -0.03497 -0.22613
O8 -0.17872 -0.06085 -0.23827
O9 0.20970 0.07564 0.23399
O10 -0.18740 0.05974 0.22576
O11 0.17667 0.19249 -0.13542
O12 -0.22946 0.22115 -0.19156
O13 0.22946 -0.22115 0.19156
O14 -0.17667 -0.19249 0.13542
O15 0.09982 0.11355 -0.07381
O16 -0.20970 -0.07564 -0.23399
O17 0.17872 0.06085 0.23827
O18 -0.11830 -0.09684 0.07168
O19 0.11830 0.09684 -0.07168
O20 -0.17846 0.18680 -0.15014
O21 0.14745 -0.16624 0.12259
O22 -0.09982 -0.11355 0.07381
O23 0.37707 -0.15462 -0.41901
O24 -0.41582 -0.13139 -0.48946
Mg1 0.00000 0.00000 0.00000
Mg2 0.00000 0.00000 0.00000
Mg3 -0.01443 0.00720 -0.03935
Mg4 0.01443 -0.00720 0.03935
P1 -0.14570 -0.60264 -0.45637
P2 -0.15412 0.50661 0.51118
P3 -0.04839 -0.51730 -0.28709
P4 0.04839 0.51730 0.28709
P5 0.15412 -0.50661 -0.51118
P6 0.14570 0.60264 0.45637
Sb1 -0.04617 -0.00707 0.00718
Sb2 0.04617 0.00707 -0.00718

strain xy +2%
stress 0.0212 -0.7055 -0.2698 0.0185 -0.3930 3.9455
ε∞ 2.902788 2.850984 2.924833 0.033398 0.018205 -0.020654
O1 -0.14744 -0.15012 -0.12867
O2 0.17779 -0.17810 -0.15938
O3 0.04099 -0.10365 -0.04061
O4 -0.48126 0.58557 -0.15899
O5 0.42060 -0.54493 0.19279
O6 -0.05264 0.10781 0.05719
O7 -0.04099 0.10365 0.04061
O8 0.09353 0.10514 0.05913
O9 -0.13479 -0.13183 -0.07233
O10 0.05264 -0.10781 -0.05719
O11 0.42864 0.52323 -0.19033
O12 -0.46212 0.53791 -0.23156
O13 0.46212 -0.53791 0.23156
O14 -0.42864 -0.52323 0.19033
O15 0.26120 0.27566 -0.09700
O16 0.13479 0.13183 0.07233
O17 -0.09353 -0.10514 -0.05913
O18 -0.26441 -0.28272 0.10736
O19 0.26441 0.28272 -0.10736
O20 -0.42060 0.54493 -0.19279
O21 0.48126 -0.58557 0.15899
O22 -0.26120 -0.27566 0.09700
O23 -0.17779 0.17810 0.15938
O24 0.14744 0.15012 0.12867
Mg1 0.00000 0.00000 0.00000
Mg2 0.00000 0.00000 0.00000
Mg3 -0.00940 0.04047 -0.00557
Mg4 0.00940 -0.04047 0.00557
P1 0.14227 -0.61049 0.59742
P2 0.00440 0.69420 -0.51914
P3 -0.04174 -0.78864 0.52165
P4 0.04174 0.78864 -0.52165
P5 -0.00440 -0.69420 0.51914
P6 -0.14227 0.61049 -0.59742
Sb1 0.01713 -0.00303 0.00231
Sb2 -0.01713 0.00303 -0.00231

strain xy -2%
stress -0.1457 0.5144 0.2037 0.0146 0.3908 -3.9423
ε∞ 2.915435 2.870411 2.937268 0.033580 0.016082 -0.064715
O1 0.15115 0.15260 0.13615
O2 -0.17137 0.17638 0.14902
O3 -0.03685 0.10283 0.03670
O4 0.44966 -0.53795 0.14548
O5 -0.39634 0.50648 -0.18038
O6 0.04751 -0.10837 -0.05325
O7 0.03685 -0.10283 -0.03670
O8 -0.09511 -0.10810 -0.06040
O9 0.13759 0.13485 0.07659
O10 -0.04751 0.10837 0.05325
O11 -0.45616 -0.56351 0.20469
O12 0.43106 -0.49643 0.21442
O13 -0.43106 0.49643 -0.21442
O14 0.45616 0.56351 -0.20469
O15 -0.27648 -0.30358 0.10511
O16 -0.13759 -0.13485 -0.07659
O17 0.09511 0.10810 0.06040
O18 0.27907 0.30874 -0.11599
O19 -0.27907 -0.30874 0.11599
O20 0.39634 -0.50648 0.18038
O21 -0.44966 0.53795 -0.14548
O22 0.27648 0.30358 -0.10511
O23 0.17137 -0.17638 -0.14902
O24 -0.15115 -0.15260 -0.13615
Mg1 0.00000 0.00000 0.00000
Mg2 0.00000 0.00000 0.00000
Mg3 0.00619 -0.03559 0.00300
Mg4 -0.00619 0.03559 -0.00300
P1 -0.09423 0.60216 -0.58906
P2 -0.05374 -0.67374 0.50642
P3 0.08388 0.79441 -0.52360
P4 -0.08388 -0.79441 0.52360
P5 0.05374 0.67374 -0.50642
P6 0.09423 -0.60216 0.58906
Sb1 -0.01767 0.00275 -0.00060
Sb2 0.01767 -0.00275 0.00060
```

For the strain xx, ε∞ xx has the slope (2.933251 − 2.883950)/0.02 = 2.4650. The slope of the inverse is −ε∞⁻¹ (slope) ε∞⁻¹. Here and for the indices, ε∞ is the unstrained one of the permittivity's run, from a mesh of 3×3×3, whose xx, yy, zz, yz, xz and xy are 2.9090, 2.8603, 2.9310, 0.0339, 0.0174, -0.0427. With the light's pairs xx, yy, zz, yz, xz and xy as rows and the strains as columns, and averaged over the symmetry, p with the atoms held is:

```
-0.290  -0.128  -0.056   0.034  -0.014   0.034
-0.071  -0.256  -0.024   0.048  -0.008   0.055
-0.114  -0.122  -0.290  -0.018  -0.028   0.036
-0.021   0.001  -0.064  -0.098   0.015   0.000
-0.012  -0.001  -0.006   0.005  -0.139  -0.005
 0.029   0.015   0.004  -0.003  -0.005  -0.131
```

The strain's forces shift the atoms by the inverse of the force constants times those forces, and the Raman tensors turn the shifts into a further change of ε∞, 4π/V times their product. That adds:

```
 0.271   0.249   0.088  -0.077  -0.014   0.033
 0.242   0.335   0.126  -0.079  -0.017  -0.002
 0.227   0.223   0.161  -0.058   0.010   0.007
-0.007  -0.029  -0.012   0.038  -0.013  -0.006
-0.011  -0.003   0.001  -0.002   0.055  -0.005
 0.027   0.003   0.004   0.001  -0.005   0.066
```

So the whole tensor is:

```
-0.019   0.120   0.032  -0.043  -0.028   0.067
 0.171   0.079   0.101  -0.031  -0.026   0.053
 0.113   0.101  -0.129  -0.077  -0.018   0.043
-0.029  -0.028  -0.076  -0.059   0.002  -0.006
-0.023  -0.005  -0.005   0.003  -0.084  -0.010
 0.057   0.018   0.008  -0.002  -0.010  -0.065
```

The strain zz was repeated from a mesh of 4×5×4, which returned these values of ε∞ for its two senses:

```
2.914137 2.862877 2.956756 0.039576 0.017811 -0.042868
2.904468 2.858490 2.906512 0.028135 0.016650 -0.042039
```

Its largest entry is p₂₁ = 0.171. The tests of the frequencies move the ions' part by up to 0.0004, and the Raman tensors' error by up to 0.0024. That repeat moves its column by up to 0.0010. In quadrature, and rounded up, that is ±0.003. The cutoff and the size of the strains weren't tested.

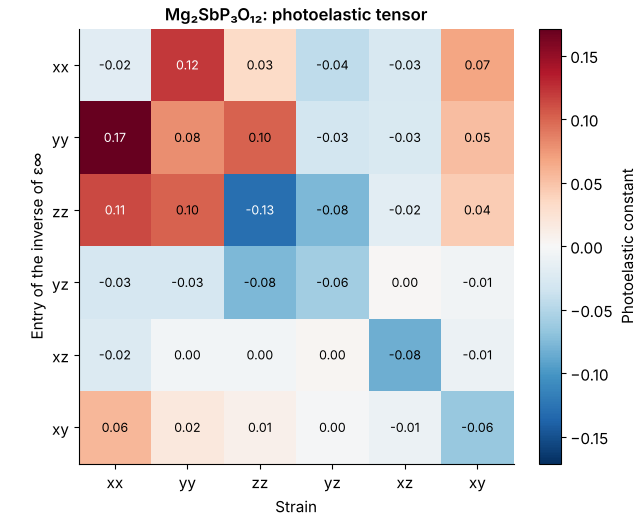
The photoelastic constants of polymorph F1 of Mg2SbP3O12, with the atoms free: the change of each entry of the inverse of ε∞ for each strain.

The same stresses and forces give the elastic constants in GPa, with the atoms free:

```
159.3   37.7   67.1   14.1    7.7  -18.8
 37.7  142.0   57.4   25.8    1.1  -23.1
 67.1   57.4  270.2   37.5   14.2  -12.2
 14.1   25.8   37.5   73.1   -9.4    0.1
  7.7    1.1   14.2   -9.4   66.2   -4.5
-18.8  -23.1  -12.2    0.1   -4.5   77.6
```

Their inverse gives the strains for a pressure of 1 GPa as -0.4789, -0.6299, -0.2009, 0.4382, 0.1502, -0.3269%. Through p, ε∞ then changes by 0.00995, 0.01521 and 0.01217 along x, y and z, and over 2n that is 0.00292, 0.00450 and 0.00355 in the index for each GPa.

Sound bends light in proportion to n⁶p²/ρv³. The density ρ is 3815 kg/m³, and the speed v of a compression along each axis, taken as √(C/ρ) with that axis's own constant, is 6461, 6101 and 8416 m/s. With the light's polarisation as rows and the sound's direction as columns, the figures in 10⁻¹⁵ s³/kg are:

```
0.01  0.41  0.01
0.67  0.17  0.11
0.31  0.30  0.18
```

That leaves out the coupling to shear waves along an axis of low symmetry.

The error bars are numerical, and rounded up. They leave out the functional's own error, which is usually the larger, and all effects of temperature.

These are this log's own runs. The modes and the unstrained crystal's tensors are from those of the earlier logs, whose wall times name their builds.

```
Our DFT code, r²SCAN+rVV10, the stress and forces of a strained cell: 36 atoms (P-1 at rest), 4×5×4 k-points, 500 eV, 5 s (median of 12 runs) on one NVIDIA H100 GPU
Our DFT code, r²SCAN, ε∞ of a strained cell: 36 atoms (P-1 at rest), 3×3×3 k-points, 500 eV, 34 s (median of 12 runs) on one NVIDIA H100 GPU; the unmoved cell's ε∞ took 4 s, but in a newer build
Our DFT code, r²SCAN, ε∞ of a strained cell, from a finer mesh: 36 atoms (P-1 at rest), 4×5×4 k-points, 500 eV, 113 s (median of 2 runs) on one NVIDIA H100 GPU
```
